# Piezoelectricity, polarisation and second harmonics: Ga3CoCl6, polymorph S1

The nominal charges in Ga3CoCl6 are Ga +1, Co +3 and Cl -1.

## Strained cells

The point group 3 has no inversion centre, so a strain can polarise the crystal. The relaxed cell was strained in each of the six ways, in both senses, with the atoms held at their fractional places. Each cell gave its polarisation as a Berry phase, its stress and its forces, in r²SCAN+rVV10 in our DFT code, on a mesh of 5×5×5 k-points. Shears are engineering strains, and a positive stress is a tension. The phases are along the cell's three vectors, in cycles, and only their changes mean anything. For each cell our DFT code printed the axis, the mesh, and the electronic, ionic and total phases, and returned the stress in GPa, as xx, yy, zz, yz, xz and xy, and the forces in eV/Å:

```
strain xx +1%
b1 5×5×5 0.36463189 37.45763713 37.82226902
b2 5×5×5 0.37216269 37.45763713 37.82979982
b3 5×5×5 0.37083213 37.45763713 37.82846926
stress 1.1400 0.3099 0.2971 0.1039 0.1102 0.0007
Cl1 -0.07393 -0.02303 0.00840
Cl2 0.06305 -0.03413 0.02054
Cl3 0.01975 0.00590 0.01244
Cl4 0.04885 -0.01365 -0.01805
Cl5 -0.05379 0.02354 -0.01881
Cl6 -0.10568 -0.02076 -0.03089
Co1 -0.02234 -0.00385 -0.00624
Ga1 0.02343 0.03798 0.01327
Ga2 0.02194 0.01147 0.01849
Ga3 0.07872 0.01653 0.00087

strain xx -1%
b1 5×5×5 0.37483503 37.45763713 37.83247216
b2 5×5×5 0.36730071 37.45763713 37.82493784
b3 5×5×5 0.36871015 37.45763713 37.82634728
stress -1.2450 -0.3408 -0.3251 -0.1125 -0.1245 0.0007
Cl1 0.08135 0.02655 -0.00703
Cl2 -0.06635 0.03637 -0.02116
Cl3 -0.02055 -0.00508 -0.01261
Cl4 -0.04877 0.01576 0.01599
Cl5 0.05879 -0.02353 0.01990
Cl6 0.12239 0.02019 0.02983
Co1 0.02261 0.00388 0.01300
Ga1 -0.03148 -0.04320 -0.01459
Ga2 -0.02263 -0.01511 -0.02231
Ga3 -0.09536 -0.01582 -0.00102

strain yy +1%
b1 5×5×5 0.37380627 37.45763713 37.83144340
b2 5×5×5 0.36619651 37.45763713 37.82383364
b3 5×5×5 0.36762448 37.45763713 37.82526161
stress 0.3090 1.1409 0.2971 -0.1021 -0.1125 0.0007
Cl1 -0.02579 -0.00786 0.01936
Cl2 0.01432 -0.03780 0.00674
Cl3 0.00315 0.09555 0.01527
Cl4 0.06320 -0.02742 -0.02728
Cl5 0.03344 0.09359 -0.02606
Cl6 0.01776 -0.05574 -0.01439
Co1 0.02237 0.00377 -0.00625
Ga1 -0.04469 0.01179 0.00826
Ga2 -0.05537 -0.05434 0.00310
Ga3 -0.02839 -0.02153 0.02127

strain yy -1%
b1 5×5×5 0.36574881 37.45763713 37.82338594
b2 5×5×5 0.37320505 37.45763713 37.83084218
b3 5×5×5 0.37189192 37.45763713 37.82952905
stress -0.3418 -1.2440 -0.3251 0.1144 0.1221 0.0007
Cl1 0.02612 0.00724 -0.01997
Cl2 -0.01577 0.03866 -0.00640
Cl3 -0.00419 -0.10524 -0.01443
Cl4 -0.06856 0.03132 0.02764
Cl5 -0.04088 -0.10207 0.02422
Cl6 -0.01890 0.05787 0.01385
Co1 -0.02256 -0.00397 0.01301
Ga1 0.04975 -0.01614 -0.01093
Ga2 0.06386 0.06107 -0.00314
Ga3 0.03113 0.03126 -0.02386

strain zz +1%
b1 5×5×5 0.37622842 37.45763713 37.83386555
b2 5×5×5 0.37622842 37.45763713 37.83386555
b3 5×5×5 0.37622842 37.45763713 37.83386555
stress 0.2971 0.2971 1.3481 0.0000 0.0000 0.0000
Cl1 -0.01679 -0.02416 0.11745
Cl2 0.02932 -0.00246 0.11745
Cl3 -0.01253 0.02662 0.11745
Cl4 0.02046 0.00898 -0.05645
Cl5 -0.01800 0.01323 -0.05645
Cl6 -0.00246 -0.02220 -0.05645
Co1 0.00000 0.00000 -0.07870
Ga1 0.03128 0.01239 -0.03476
Ga2 -0.02637 0.02089 -0.03476
Ga3 -0.00491 -0.03328 -0.03476

strain zz -1%
b1 5×5×5 0.36325784 37.45763713 37.82089497
b2 5×5×5 0.36325784 37.45763713 37.82089497
b3 5×5×5 0.36325784 37.45763713 37.82089497
stress -0.3251 -0.3251 -1.4807 0.0000 0.0000 0.0000
Cl1 0.01464 0.02602 -0.13338
Cl2 -0.02985 -0.00033 -0.13338
Cl3 0.01521 -0.02569 -0.13338
Cl4 -0.02085 -0.00922 0.05653
Cl5 0.01841 -0.01345 0.05653
Cl6 0.00244 0.02267 0.05653
Co1 0.00000 0.00000 0.08582
Ga1 -0.03436 -0.01325 0.04825
Ga2 0.02865 -0.02313 0.04825
Ga3 0.00571 0.03638 0.04825

strain yz +2%
b1 5×5×5 0.36756618 37.45763713 37.82520331
b2 5×5×5 0.36793291 37.45763713 37.82557004
b3 5×5×5 0.37407731 37.45763713 37.83171444
stress 0.2043 -0.2394 -0.0324 0.8112 0.0148 -0.2353
Cl1 -0.00135 0.03802 -0.05023
Cl2 0.00648 0.01975 0.00361
Cl3 -0.01247 0.02005 0.04431
Cl4 -0.00187 -0.06934 0.02523
Cl5 -0.00933 -0.03700 0.03769
Cl6 0.01927 -0.04286 -0.05698
Co1 -0.00574 -0.13014 0.00401
Ga1 0.02719 0.07924 -0.05614
Ga2 -0.00537 0.03951 0.04268
Ga3 -0.01681 0.08277 0.00582

strain yz -2%
b1 5×5×5 0.37219296 37.45763713 37.82983009
b2 5×5×5 0.37177112 37.45763713 37.82940825
b3 5×5×5 0.36561442 37.45763713 37.82325155
stress -0.2283 0.1938 -0.0320 -0.7896 0.0148 0.2340
Cl1 0.00243 -0.03632 0.04809
Cl2 -0.00583 -0.01936 -0.00656
Cl3 0.01376 -0.02267 -0.04382
Cl4 -0.00089 0.06248 -0.01800
Cl5 0.00791 0.03591 -0.03605
Cl6 -0.02257 0.04531 0.05990
Co1 0.00057 0.12619 0.00396
Ga1 -0.02445 -0.06745 0.04745
Ga2 0.00682 -0.03914 -0.04452
Ga3 0.02227 -0.08495 -0.01046

strain xz +2%
b1 5×5×5 0.36628863 37.45763713 37.82392576
b2 5×5×5 0.37364594 37.45763713 37.83128307
b3 5×5×5 0.36964579 37.45763713 37.82728292
stress 0.2121 -0.2465 -0.0319 -0.0108 0.7856 0.2171
Cl1 0.01525 0.00426 -0.02297
Cl2 0.03078 0.01210 0.05376
Cl3 0.03055 -0.00724 -0.03310
Cl4 -0.03151 -0.00795 0.05532
Cl5 -0.05727 -0.01545 -0.04312
Cl6 -0.05392 0.01434 -0.00635
Co1 -0.12558 0.00513 0.00394
Ga1 0.05684 0.02511 0.01979
Ga2 0.08610 -0.00860 0.03050
Ga3 0.04876 -0.02169 -0.05778

strain xz -2%
b1 5×5×5 0.37338880 37.45763713 37.83102593
b2 5×5×5 0.36608669 37.45763713 37.82372382
b3 5×5×5 0.37009915 37.45763713 37.82773628
stress -0.2577 0.2225 -0.0324 -0.0108 -0.8152 -0.2158
Cl1 -0.01452 -0.00371 0.02204
Cl2 -0.03427 -0.01204 -0.05388
Cl3 -0.03080 0.00716 0.02954
Cl4 0.03196 0.00870 -0.05470
Cl5 0.06514 0.01760 0.04934
Cl6 0.05309 -0.01174 0.01129
Co1 0.13075 -0.00117 0.00403
Ga1 -0.05858 -0.02612 -0.02122
Ga2 -0.09739 0.00370 -0.03877
Ga3 -0.04538 0.01761 0.05231

strain xy +2%
b1 5×5×5 0.37126701 37.45763713 37.82890414
b2 5×5×5 0.37695977 37.45763713 37.83459690
b3 5×5×5 0.36094956 37.45763713 37.81858669
stress -0.0317 -0.0356 -0.0136 -0.2382 0.2210 0.8637
Cl1 -0.05366 -0.06060 0.00957
Cl2 -0.07888 0.04339 0.00656
Cl3 0.02228 0.00559 -0.01506
Cl4 -0.03388 0.14910 0.01317
Cl5 0.05671 0.06396 -0.01592
Cl6 -0.05394 0.03061 0.00303
Co1 -0.00782 0.04511 0.00302
Ga1 0.06683 -0.11373 0.02146
Ga2 0.02978 -0.09802 -0.01610
Ga3 0.05258 -0.06542 -0.00972

strain xy -2%
b1 5×5×5 0.36810149 37.45763713 37.82573862
b2 5×5×5 0.36272297 37.45763713 37.82036010
b3 5×5×5 0.37834605 37.45763713 37.83598318
stress -0.0318 -0.0356 -0.0134 0.2309 -0.2117 -0.8694
Cl1 0.05726 0.06194 -0.00964
Cl2 0.07265 -0.03663 -0.00453
Cl3 -0.02198 -0.00796 0.01520
Cl4 0.02647 -0.14049 -0.01231
Cl5 -0.06071 -0.07290 0.01486
Cl6 0.04968 -0.02846 -0.00239
Co1 0.00765 -0.04475 0.00301
Ga1 -0.06663 0.10137 -0.02338
Ga2 -0.01523 0.10257 0.01391
Ga3 -0.04915 0.06532 0.00527
```

A change of one cycle is a polarisation of one electron's charge times that vector over the volume. For the strain zz the phases change by 0.01297, 0.01297, 0.01297 over 2%. Multiplying by the unstrained vectors, dividing by 211.97 Å³ and by the strain, and taking 1 e/Å² as 16.022 C/m² gives 0.000, 0.000, 0.397 C/m² along x, y and z. Here and below a 3×6 matrix has the polarisation along x, y and z as rows and the strains xx, yy, zz, yz, xz and xy as columns. With the atoms held, and averaged over the symmetry, the piezoelectric tensor e in C/m² is:

```
-0.271   0.271   0.000  -0.007  -0.132  -0.100
-0.100   0.100   0.000  -0.132   0.007   0.271
-0.033  -0.033   0.397   0.000   0.000   0.000
```

Real atoms don't stay put. The strain's forces on them, Λ, shift them by Φ⁻¹Λ, where Φ is the force constants, and the Born charges turn those shifts into a polarisation. The shifts, in Å for a strain of 1, are the following for one atom of each site, along x, y and z:

| Site | xx | yy | zz | yz | xz | xy |
| --- | --- | --- | --- | --- | --- | --- |
| Cl1 | -0.91 -0.39 0.08 | -0.65 0.17 0.31 | -0.32 1.31 1.90 | -0.10 0.58 -0.03 | 0.40 0.05 -0.18 | -0.26 -0.81 -0.06 |
| Cl4 | 0.82 -0.02 -0.29 | 1.26 0.27 -0.04 | 0.25 0.15 -1.56 | -0.31 -0.80 0.24 | -0.31 -0.17 0.59 | 0.56 1.13 0.41 |
| Co1 | -0.22 -0.04 -0.35 | 0.22 0.04 -0.35 | 0.00 0.00 -1.14 | 0.09 -0.60 0.00 | -0.60 -0.09 0.00 | -0.04 0.22 0.00 |
| Ga1 | 0.33 0.17 0.11 | -0.82 0.10 0.05 | 0.47 0.20 0.04 | 0.44 -0.04 -0.05 | 0.56 0.21 0.36 | 0.12 -0.23 -0.02 |

They add this to e, in C/m²:

```
 0.435  -0.435   0.000   0.032   0.304   0.153
 0.153  -0.153   0.000   0.304  -0.032  -0.435
 0.074   0.074  -0.294   0.000   0.000   0.000
```

So the whole tensor is:

```
 0.164  -0.164   0.000   0.025   0.173   0.053
 0.053  -0.053   0.000   0.173  -0.025  -0.164
 0.041   0.041   0.104   0.000   0.000   0.000
```

Its largest entry has a size of 0.17 ± 0.01 C/m². Worked out again, it changes by 0.001 with every frequency raised by 0.15%, as the tests moved the first frozen mode, with its noise added in quadrature. With the field's response in HSE06 instead it is 0.17 C/m², which the error bar leaves out.

The same shifts lower the elastic constants by ΛᵀΦ⁻¹Λ/V, from a mean of 126.6 GPa for C₁₁, C₂₂ and C₃₃ with the atoms held to 71.1. At zero field, in GPa, they are:

```
 75.9   24.5   14.8   10.1    2.7    0.0
 24.5   75.9   14.8  -10.1   -2.7    0.0
 14.8   14.8   61.6    0.0    0.0    0.0
 10.1  -10.1    0.0   26.2    0.0   -2.7
  2.7   -2.7    0.0    0.0   26.2   10.1
  0.0    0.0    0.0   -2.7   10.1   25.7
```

The response to a stress is d = e C⁻¹, in pC/N:

```
 3.17  -3.17   0.00  -1.55   6.12  -0.50
-0.25   0.25   0.00   6.12   1.55  -6.34
 0.17   0.17   1.60   0.00   0.00   0.00
```

Over all directions, the largest longitudinal coefficient, the charge on two faces for a force across them, is 4.7 ± 0.1 pC/N, along (-0.43, 0.80, 0.43). Worked out again, it changes by 0.05 with every frequency raised by 0.15%, as the tests moved the first frozen mode, with its noise added in quadrature; by 0.01 with the Born charges raised by the program's estimate of their error. In quadrature those give 0.05. With the field's response in HSE06 instead it is 4.7 pC/N, which the error bar leaves out. The strained cells' mesh, cutoff and step weren't tested, and aren't in these error bars. In Kelvin's form, which doubles the shear constants, the lowest eigenvalue of the elastic constants is 30.9 GPa.

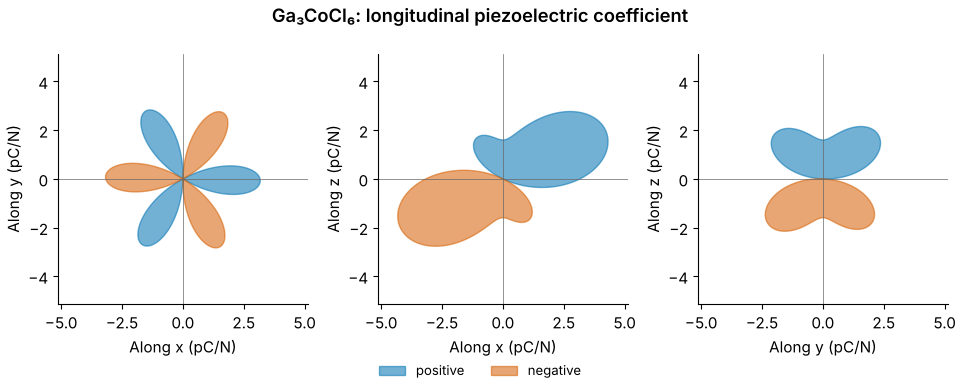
The longitudinal piezoelectric coefficient of polymorph S1 of Ga3CoCl6 in the three Cartesian planes. The distance from the centre is its size along that direction, and the colour its sign. A plane that looks empty has almost none.

## Polarisation

The point group 3 is polar. A polarisation has a meaning only against a non-polar reference, and no centrosymmetric arrangement was found in this cell, so none is given.

## Second harmonics

Third-order perturbation theory in r²SCAN gives the electrons' static second-order susceptibility, half of which is the second-harmonic tensor. In pm/V, with the harmonic's polarisation as rows and the pump's pairs xx, yy, zz, yz, xz and xy as columns, it returned the susceptibility:

```
  4.5959   -4.5959    0.0000    0.0000   -2.0205   -5.1129
 -5.1129    5.1129    0.0000   -2.0205    0.0000   -4.5959
 -2.0205   -2.0205  -10.4888    0.0000    0.0000    0.0000
```

Halved and averaged over the symmetry, that is:

```
 2.298  -2.298   0.000   0.000  -1.010  -2.556
-2.556   2.556   0.000  -1.010   0.000  -2.298
-1.010  -1.010  -5.244   0.000   0.000   0.000
```

The largest static second-harmonic coefficient is d₃₃ = -5.24 ± 0.04 pm/V, and the root mean square for a powder is 3.59. That error bar is the program's own estimate, and leaves out the cutoff and the relaxation's tolerance, which can matter more. These are the limits at long wavelength. The indices' dispersion, which decides whether the phases can be matched, isn't included.

The error bars are numerical, and rounded up. They leave out the functional's own error, which is usually the larger, and all effects of temperature.

These are this log's own runs. The modes and the unstrained crystal's tensors are from those of the earlier logs, whose wall times name their builds.

```
Our DFT code, r²SCAN+rVV10, the stress and forces of a strained cell: 10 atoms (R3 at rest), 5×5×5 k-points, 500 eV, 72 s (median of 6 runs) on 16 CPU threads (Intel(R) Xeon(R) Processor @ 2.50GHz)
Our DFT code, r²SCAN+rVV10, the stress and forces of a strained cell: 10 atoms (R3 at rest), 5×5×5 k-points, 500 eV, 36 s (median of 6 runs) on 16 CPU threads (Intel(R) Xeon(R) Processor)
```

## Limits

All values are at 0 K, for a single domain.
